# The statistical mechanics of MgGa2Ge20

MgGa2Ge20 is treated as an alloy, with no charges. This works out the orderings within each of its polymorphs, which polymorph is lowest at each temperature, and whether it would split into other compounds. These energies come from a learned interatomic potential, not from DFT, and are for static structures at zero pressure. Heights are in meV per atom above the lowest state that the search found. A structure is given by its space group, its conventional cell in Å and degrees, and one atom of each site, with its Wyckoff position and fractional coordinates. Wave vectors and meshes refer to the primitive cell that was calculated, which isn't always the one printed. An atom's neighbours are those within 1.2 times the distance of its nearest, with each distance scaled by the two atoms' covalent radii, and any within the sum of those radii.

## Exchanges

The energy in eV to exchange two atoms and relax, from the cheapest to the dearest exchange tried:
In S1, in a cell of 46 atoms: Mg with Ga, 1.20; Mg with Ge, 1.00 to 2.92; Ga with Ge, 0.57 to 1.12.
In S5, in a cell of 46 atoms: Mg with Ga, 0.90 to 1.71; Mg with Ge, 1.48 to 2.44; Ga with Ge, 0.38 to 1.30.
In S35, in a cell of 46 atoms: Mg with Ga, 0.55 to 1.05; Mg with Ge, 1.47 to 2.49; Ga with Ge, 0.01 to 1.27.

## Framework F1

Framework F1 was taken from state S1. In its cell of 46 atoms, Ga and Ge share sites, which gives 135751 arrangements. With the shared sites taken as alike it has space group R3m, and 4 symmetry operations map the cell on itself. 1671 distinct ones were relaxed. A lattice cluster expansion proposed most of them, by importance sampling, but every energy is the potential's own. In 196 the atoms left the framework as they relaxed.

At 300 K, kT = 0.02585 eV. For F1, the 10 largest terms g exp(−ΔE/kT), with ΔE in eV for the cell of 46 atoms above its lowest ordering, and g the number of arrangements that an ordering stands for:
1 × exp(−0.0000/0.02585) = 1
1 × exp(−0.1179/0.02585) = 0.01048
1 × exp(−0.1182/0.02585) = 0.01035
2 × exp(−0.2150/0.02585) = 0.0004897
2 × exp(−0.2150/0.02585) = 0.0004888
2 × exp(−0.4121/0.02585) = 2.387e-07
2 × exp(−0.4122/0.02585) = 2.378e-07
2 × exp(−0.4413/0.02585) = 7.725e-08
2 × exp(−0.4798/0.02585) = 1.739e-08
2 × exp(−0.4798/0.02585) = 1.739e-08
The other 1661 orderings add 5.194e-09.
Z = 1.022, so F = −kT ln Z = -0.0006 eV for the cell, or -0.01 meV/atom. The mean ΔE is 0.0026 eV, so S = ln Z + ⟨ΔE⟩/kT = 0.022 + 0.101 = 0.123 k for the cell, against ln 135751 = 11.819 k for a random arrangement.

At 900 K, kT = 0.07756 eV. For F1, the 10 largest terms g exp(−ΔE/kT), with ΔE in eV for the cell of 46 atoms above its lowest ordering, and g the number of arrangements that an ordering stands for:
1 × exp(−0.0000/0.07756) = 1
1 × exp(−0.1179/0.07756) = 0.2188
1 × exp(−0.1182/0.07756) = 0.2179
2 × exp(−0.2150/0.07756) = 0.1251
2 × exp(−0.2150/0.07756) = 0.125
2 × exp(−0.4121/0.07756) = 0.009847
2 × exp(−0.4122/0.07756) = 0.009835
2 × exp(−0.4413/0.07756) = 0.006761
2 × exp(−0.4798/0.07756) = 0.004113
2 × exp(−0.4798/0.07756) = 0.004113
The other 1661 orderings add 0.01862.
Z = 1.74, so F = −kT ln Z = -0.0430 eV for the cell, or -0.93 meV/atom. The mean ΔE is 0.0758 eV, so S = ln Z + ⟨ΔE⟩/kT = 0.554 + 0.978 = 1.532 k for the cell, against ln 135751 = 11.819 k for a random arrangement.

For F1 against temperature: the mean energy and the free energy of the arrangements (meV/atom above the lowest state, without vibrations), their entropy and heat capacity (k per atom), the lowest ordering's share, and the Warren–Cowley parameters of nearest shared sites (Ga-Ge), which are negative where unlike neighbours are commoner than by chance. Where the atoms' sizes differ much, that shell can miss the longer bonds, and since the parameters are normalised by the overall composition they can then pass their usual bounds. An ordering's symmetry copies count as arrangements here. A random arrangement's entropy is 0.257 k per atom.
100 K: E 0.0, F 0.0, S 0.000, C 0.000, lowest 100%, α -0.13
200 K: E 0.0, F 0.0, S 0.000, C 0.002, lowest 100%, α -0.12
300 K: E +0.1, F 0.0, S 0.003, C 0.010, lowest 98%, α -0.12
450 K: E +0.3, F -0.1, S 0.010, C 0.025, lowest 90%, α -0.11
600 K: E +0.7, F -0.3, S 0.018, C 0.033, lowest 79%, α -0.09
750 K: E +1.1, F -0.6, S 0.026, C 0.038, lowest 68%, α -0.07
900 K: E +1.6, F -0.9, S 0.033, C 0.045, lowest 57%, α -0.05
1050 K: E +2.3, F -1.4, S 0.041, C 0.056, lowest 49%, α -0.03
1200 K: E +3.1, F -2.0, S 0.049, C 0.072, lowest 41%, α 0.00
1500 K: E +5.5, F -3.5, S 0.070, C 0.116, lowest 28%, α 0.05; 3.6% rests on samples worth 38 independent ones
1800 K: E +9.1, F -5.7, S 0.095, C 0.164, lowest 19%, α 0.09; 11% rests on samples worth 57 independent ones

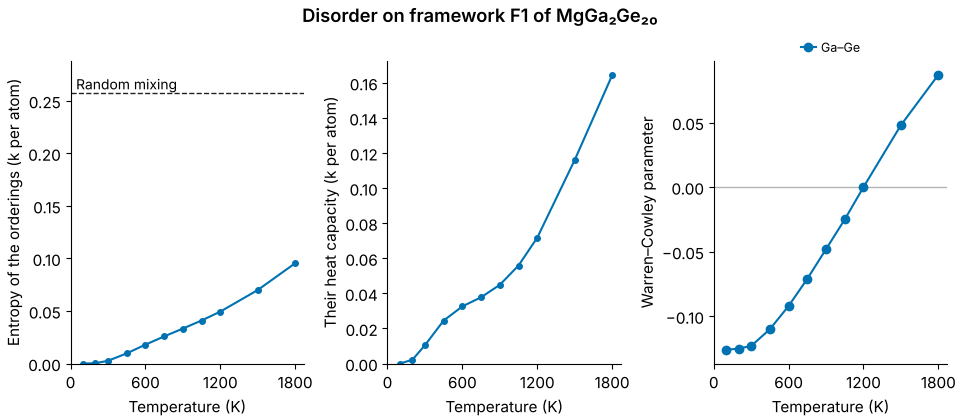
The orderings of framework F1 in equilibrium, without vibrations. Their entropy is 0.003 k per atom at 300 K and 0.033 at 900 K, against 0.257 for random mixing. A negative Warren–Cowley parameter means that unlike neighbours are commoner than by chance.

The lowest ordering of F1:
R3m; a 4.033, b 4.033, c 108.967, α 90.0, β 90.0, γ 120.0
Mg 3a 0.000 0.000 0.094
Ga 3a 0.333 0.667 0.114
Ga 3a 0.333 0.667 0.073
Ge 3a 0.000 0.000 0.316
Ge 3a 0.000 0.000 0.256
Ge 3a 0.333 0.667 0.204
Ge 3a 0.000 0.000 0.167
Ge 3a 0.667 0.333 0.106
Ge 3a 0.333 0.667 0.050
Ge 3a 0.667 0.333 0.081
Ge 3a 0.333 0.667 0.137
Ge 3a 0.667 0.333 0.174
Ge 3a 0.000 0.000 0.144
Ge 3a 0.000 0.000 0.020
Ge 3a 0.000 0.000 0.043
Ge 3a 0.333 0.667 0.324
Ge 3a 0.000 0.000 0.234
Ge 3a 0.667 0.333 0.013
Ge 3a 0.667 0.333 0.264
Ge 3a 0.667 0.333 0.287
Ge 3a 0.000 0.000 0.294
Ge 3a 0.667 0.333 0.197
Ge 3a 0.333 0.667 0.227
Mg has 12 neighbours at 2.72–3.25 Å; Ga has 4 neighbours at 2.45–2.48 Å; Ge has 4 or 7 neighbours at 2.45–2.80 Å.
Volume 22.25 Å³/atom. Energy 0.0 meV/atom.

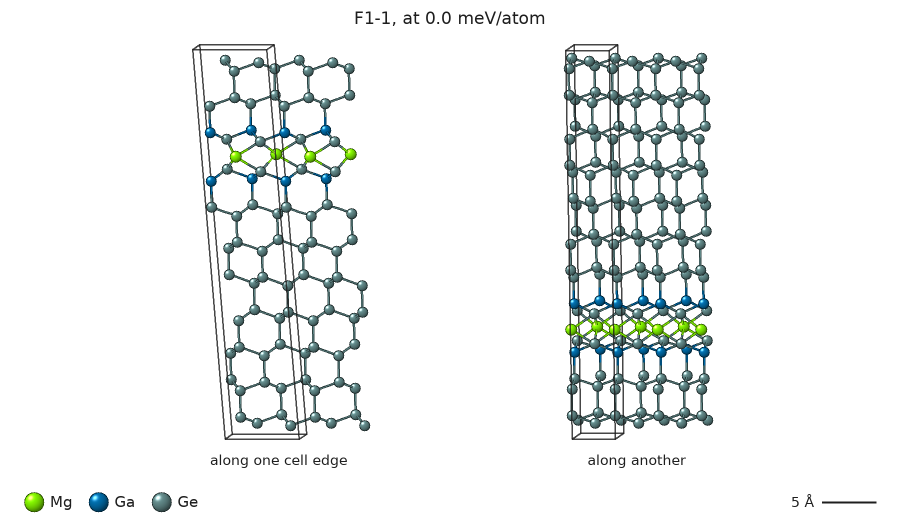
F1-1, at 0.0 meV/atom, seen along one cell edge (left) and along another (right), with its smallest cell outlined.

The special quasirandom structure of F1, relaxed:
Pm; a 6.896, b 3.971, c 37.832, α 90.0, β 90.2, γ 90.0
Mg 1b 0.255 0.500 0.280
Mg 1a 0.751 0.000 0.281
Ga 1b 0.240 0.500 0.506
Ga 1b 0.582 0.500 0.118
Ga 1b 0.584 0.500 0.532
Ga 1b 0.913 0.500 0.967
Ge 1b 0.242 0.500 0.944
Ge 1b 0.240 0.500 0.770
Ge 1a 0.404 0.000 0.618
Ge 1a 0.087 0.000 0.328
Ge 1b 0.252 0.500 0.140
Ge 1a 0.419 0.000 0.231
Ge 1b 0.922 0.500 0.419
Ge 1a 0.076 0.000 0.531
Ge 1b 0.919 0.500 0.354
Ge 1b 0.255 0.500 0.441
Ge 1b 0.249 0.500 0.205
Ge 1b 0.580 0.500 0.054
Ge 1a 0.411 0.000 0.966
Ge 1b 0.239 0.500 0.705
Ge 1a 0.414 0.000 0.031
Ge 1a 0.073 0.000 0.792
Ge 1a 0.075 0.000 0.857
Ge 1b 0.244 0.500 0.879
Ge 1a 0.070 0.000 0.596
Ge 1a 0.405 0.000 0.683
Ge 1a 0.743 0.000 0.944
Ge 1a 0.741 0.000 0.770
Ge 1b 0.903 0.500 0.618
Ge 1a 0.746 0.000 0.506
Ge 1b 0.586 0.500 0.328
Ge 1a 0.751 0.000 0.140
Ge 1b 0.918 0.500 0.233
Ge 1a 0.421 0.000 0.420
Ge 1a 0.420 0.000 0.355
Ge 1a 0.756 0.000 0.441
Ge 1a 0.753 0.000 0.205
Ge 1a 0.080 0.000 0.054
Ge 1a 0.082 0.000 0.120
Ge 1a 0.739 0.000 0.705
Ge 1b 0.913 0.500 0.032
Ge 1b 0.574 0.500 0.791
Ge 1b 0.575 0.500 0.857
Ge 1a 0.740 0.000 0.879
Ge 1b 0.570 0.500 0.596
Ge 1b 0.906 0.500 0.683
Mg has 7 neighbours at 2.85–2.94 Å; Ga has 4 neighbours at 2.42–2.56 Å; Ge has 4 to 6 neighbours at 2.42–2.94 Å.
Volume 22.52 Å³/atom. Energy +49.6 meV/atom.

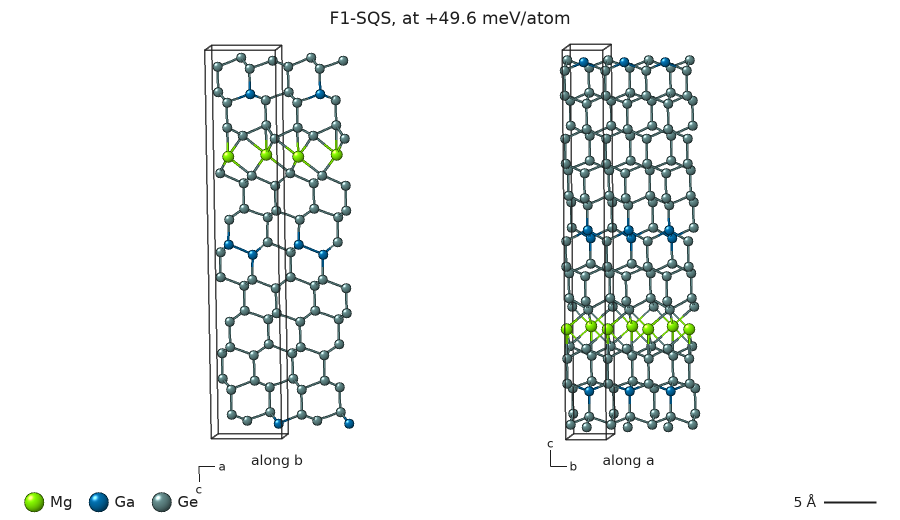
F1-SQS, at +49.6 meV/atom, seen along b (left) and along a (right), with its conventional cell outlined.

## Framework F2

Framework F2 was taken from state S5. In its cell of 46 atoms, Ga and Ge share sites, which gives 135751 arrangements. With the shared sites taken as alike it has space group R3m, and 6 symmetry operations map the cell on itself. 972 distinct ones were relaxed. A lattice cluster expansion proposed most of them, by importance sampling, but every energy is the potential's own. In 374 the atoms left the framework as they relaxed.

At 300 K, kT = 0.02585 eV. For F2, the 10 largest terms g exp(−ΔE/kT), with ΔE in eV for the cell of 46 atoms above its lowest ordering, and g the number of arrangements that an ordering stands for:
1 × exp(−0.0000/0.02585) = 1
1 × exp(−0.0372/0.02585) = 0.237
1 × exp(−0.0613/0.02585) = 0.09347
1 × exp(−0.0637/0.02585) = 0.08506
1.397 × exp(−0.0955/0.02585) = 0.03469
1 × exp(−0.1340/0.02585) = 0.00562
1.392 × exp(−0.1957/0.02585) = 0.0007181
0.8694 × exp(−0.1940/0.02585) = 0.0004783
3.903 × exp(−0.2480/0.02585) = 0.0002659
0.9948 × exp(−0.2702/0.02585) = 2.874e-05
The other 962 orderings add 2.381e-07.
Z = 1.457, so F = −kT ln Z = -0.0097 eV for the cell, or -0.21 meV/atom. The mean ΔE is 0.0167 eV, so S = ln Z + ⟨ΔE⟩/kT = 0.377 + 0.646 = 1.023 k for the cell, against ln 135751 = 11.819 k for a random arrangement.

At 900 K, kT = 0.07756 eV. For F2, the 10 largest terms g exp(−ΔE/kT), with ΔE in eV for the cell of 46 atoms above its lowest ordering, and g the number of arrangements that an ordering stands for:
1 × exp(−0.0000/0.07756) = 1
1 × exp(−0.0372/0.07756) = 0.6189
1 × exp(−0.0613/0.07756) = 0.4538
1 × exp(−0.0637/0.07756) = 0.4398
1.397 × exp(−0.0955/0.07756) = 0.4076
1 × exp(−0.1340/0.07756) = 0.1778
3.903 × exp(−0.2480/0.07756) = 0.1594
1.392 × exp(−0.1957/0.07756) = 0.1116
0.8694 × exp(−0.1940/0.07756) = 0.07124
0.9948 × exp(−0.2702/0.07756) = 0.03053
The other 962 orderings add 0.04634.
Z = 3.517, so F = −kT ln Z = -0.0975 eV for the cell, or -2.12 meV/atom. The mean ΔE is 0.0721 eV, so S = ln Z + ⟨ΔE⟩/kT = 1.258 + 0.929 = 2.187 k for the cell, against ln 135751 = 11.819 k for a random arrangement.

For F2 against temperature: the mean energy and the free energy of the arrangements (meV/atom above the lowest state, without vibrations), their entropy and heat capacity (k per atom), the lowest ordering's share, and the Warren–Cowley parameters of nearest shared sites (Ga-Ge), which are negative where unlike neighbours are commoner than by chance. Where the atoms' sizes differ much, that shell can miss the longer bonds, and since the parameters are normalised by the overall composition they can then pass their usual bounds. An ordering's symmetry copies count as arrangements here. A random arrangement's entropy is 0.257 k per atom.
100 K: E +4.1, F +4.1, S 0.002, C 0.007, lowest 99%, α -0.06
200 K: E +4.2, F +4.0, S 0.012, C 0.023, lowest 85%, α -0.06
300 K: E +4.4, F +3.8, S 0.022, C 0.025, lowest 69%, α -0.06; 2.5% rests on samples worth 1 independent ones
450 K: E +4.7, F +3.5, S 0.032, C 0.022, lowest 51%, α -0.05; 7.2% rests on samples worth 1 independent ones
600 K: E +5.0, F +3.0, S 0.038, C 0.021, lowest 40%, α -0.05; 13% rests on samples worth 2 independent ones
750 K: E +5.3, F +2.5, S 0.043, C 0.023, lowest 33%, α -0.04; 18% rests on samples worth 2 independent ones
900 K: E +5.6, F +1.9, S 0.048, C 0.032, lowest 28%, α -0.04; 23% rests on samples worth 3 independent ones
1050 K: E +6.2, F +1.3, S 0.054, C 0.055, lowest 24%, α -0.03; 27% rests on samples worth 4 independent ones
1200 K: E +7.1, F +0.5, S 0.064, C 0.097, lowest 21%, α -0.02; 32% rests on samples worth 5 independent ones
1500 K: E +10.9, F -1.5, S 0.096, C 0.193, lowest 14%, α 0.01; 46% rests on samples worth 12 independent ones
1800 K: E +16.3, F -4.5, S 0.134, C 0.208, lowest 7.9%, α 0.03; 61% rests on samples worth 33 independent ones

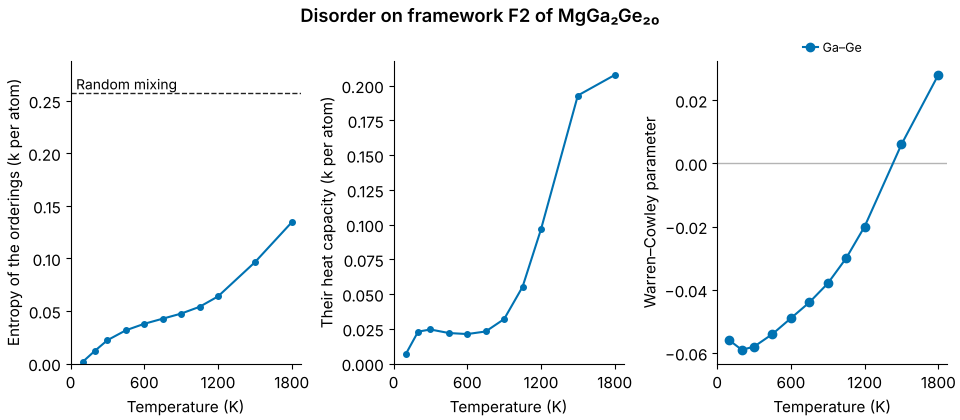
The orderings of framework F2 in equilibrium, without vibrations. Their entropy is 0.022 k per atom at 300 K and 0.048 at 900 K, against 0.257 for random mixing. A negative Warren–Cowley parameter means that unlike neighbours are commoner than by chance.

The lowest ordering of F2:
Cm; a 6.985, b 4.034, c 72.856, α 90.0, β 91.8, γ 90.0
Mg 2a 0.391 0.500 0.360
Mg 2a 0.393 0.000 0.862
Ga 2a 0.047 0.500 0.328
Ga 2a 0.069 0.500 0.391
Ga 2a 0.052 0.000 0.838
Ga 2a 0.736 0.000 0.892
Ge 2a 0.281 0.500 0.026
Ge 2a 0.310 0.500 0.116
Ge 2a 0.002 0.500 0.194
Ge 2a 0.354 0.500 0.250
Ge 2a 0.218 0.000 0.340
Ge 2a 0.081 0.500 0.424
Ge 2a 0.231 0.000 0.379
Ge 2a 0.036 0.500 0.295
Ge 2a 0.184 0.000 0.239
Ge 2a 0.365 0.500 0.284
Ge 2a 0.430 0.500 0.469
Ge 2a 0.418 0.500 0.435
Ge 2a 0.944 0.500 0.015
Ge 2a 0.321 0.500 0.150
Ge 2a 0.267 0.000 0.480
Ge 2a 0.640 0.500 0.105
Ge 2a 0.629 0.500 0.071
Ge 2a 0.292 0.500 0.060
Ge 2a 0.173 0.000 0.205
Ge 2a 0.991 0.500 0.161
Ge 2a 0.116 0.500 0.525
Ge 2a 0.146 0.500 0.615
Ge 2a 0.338 0.000 0.693
Ge 2a 0.689 0.000 0.749
Ge 2a 0.382 0.000 0.827
Ge 2a 0.747 0.000 0.926
Ge 2a 0.065 0.000 0.879
Ge 2a 0.370 0.000 0.793
Ge 2a 0.019 0.000 0.738
Ge 2a 0.700 0.000 0.783
Ge 2a 0.096 0.000 0.970
Ge 2a 0.084 0.000 0.937
Ge 2a 0.279 0.000 0.514
Ge 2a 0.157 0.500 0.648
Ge 2a 0.433 0.000 0.981
Ge 2a 0.476 0.500 0.604
Ge 2a 0.464 0.500 0.570
Ge 2a 0.127 0.500 0.559
Ge 2a 0.008 0.000 0.704
Ge 2a 0.327 0.000 0.659
Mg has 7 or 12 neighbours at 2.58–3.25 Å (uncounted ones from 3.17); Ga has 4 to 7 neighbours at 2.45–3.17 Å (uncounted ones from 2.98); Ge has 4 to 7 neighbours at 2.44–2.80 Å.
Volume 22.30 Å³/atom. Energy +4.1 meV/atom.

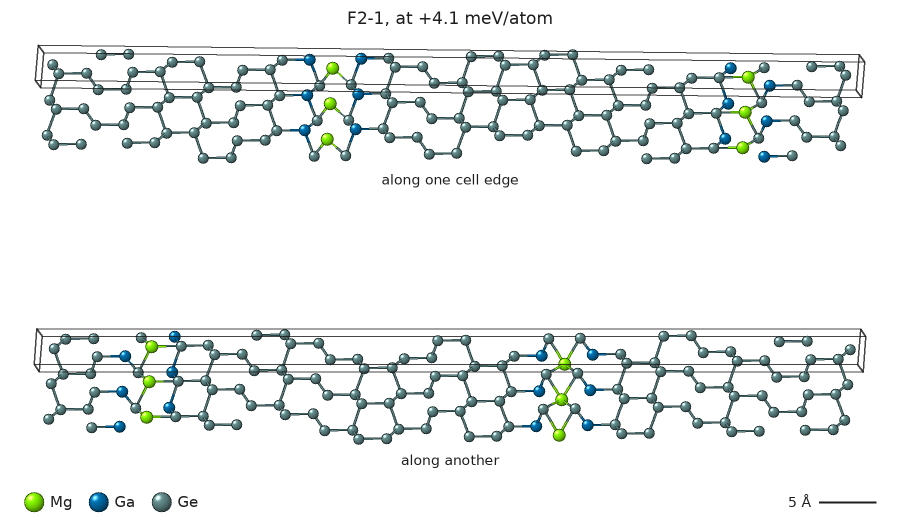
F2-1, at +4.1 meV/atom, seen along one cell edge (above) and along another (below), with its smallest cell outlined.

The special quasirandom structure of F2, relaxed:
P1; a 3.966, b 3.967, c 76.169, α 90.0, β 88.5, γ 60.0
Mg 0.176 0.098 0.360
Mg 0.511 0.930 0.859
Ga 0.959 0.703 0.191
Ga 0.453 0.462 0.441
Ga 0.980 0.693 0.159
Ga 0.365 0.507 0.573
Ge 0.399 0.984 0.026
Ge 0.342 0.011 0.113
Ge 0.254 0.056 0.248
Ge 0.527 0.421 0.336
Ge 0.128 0.125 0.430
Ge 0.826 0.773 0.384
Ge 0.891 0.738 0.291
Ge 0.595 0.386 0.237
Ge 0.869 0.750 0.323
Ge 0.232 0.068 0.280
Ge 0.150 0.111 0.398
Ge 0.432 0.474 0.474
Ge 0.073 0.647 0.015
Ge 0.322 0.022 0.145
Ge 0.758 0.811 0.485
Ge 0.683 0.341 0.101
Ge 0.704 0.331 0.069
Ge 0.378 0.994 0.058
Ge 0.616 0.375 0.205
Ge 0.062 0.159 0.528
Ge 0.003 0.187 0.617
Ge 0.621 0.879 0.692
Ge 0.919 0.230 0.746
Ge 0.536 0.919 0.821
Ge 0.464 0.952 0.929
Ge 0.829 0.270 0.883
Ge 0.558 0.910 0.789
Ge 0.260 0.560 0.735
Ge 0.194 0.590 0.835
Ge 0.898 0.240 0.778
Ge 0.486 0.941 0.897
Ge 0.769 0.299 0.972
Ge 0.790 0.289 0.940
Ge 0.736 0.822 0.517
Ge 0.983 0.198 0.649
Ge 0.095 0.636 0.983
Ge 0.344 0.517 0.606
Ge 0.041 0.170 0.560
Ge 0.281 0.549 0.703
Ge 0.642 0.868 0.660
Mg has 7 or 8 neighbours at 2.85–2.95 Å; Ga has 4 neighbours at 2.46–2.52 Å; Ge has 4 to 6 neighbours at 2.43–2.95 Å.
Volume 22.55 Å³/atom. Energy +55.7 meV/atom.

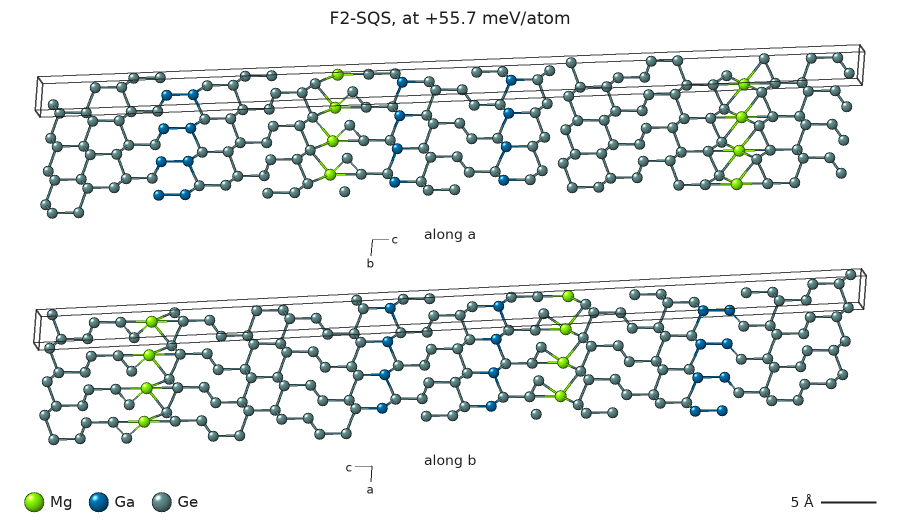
F2-SQS, at +55.7 meV/atom, seen along a (above) and along b (below), with its conventional cell outlined.

## Framework F3

Framework F3 was taken from state S35. In its cell of 46 atoms, Ga and Ge share sites, which gives 135751 arrangements. With the shared sites taken as alike it has space group P-6m2, and 12 symmetry operations map the cell on itself. 955 distinct ones were relaxed. A lattice cluster expansion proposed most of them, by importance sampling, but every energy is the potential's own. In 266 the atoms left the framework as they relaxed.

At 300 K, kT = 0.02585 eV. For F3, the 10 largest terms g exp(−ΔE/kT), with ΔE in eV for the cell of 46 atoms above its lowest ordering, and g the number of arrangements that an ordering stands for:
2 × exp(−0.0070/0.02585) = 1.523
1 × exp(−0.0000/0.02585) = 1
4.625 × exp(−0.0610/0.02585) = 0.4369
2 × exp(−0.0673/0.02585) = 0.1478
1.736 × exp(−0.0651/0.02585) = 0.14
1 × exp(−0.1167/0.02585) = 0.01097
2 × exp(−0.1790/0.02585) = 0.001969
2 × exp(−0.1796/0.02585) = 0.001924
2 × exp(−0.1946/0.02585) = 0.001077
2 × exp(−0.2487/0.02585) = 0.0001326
The other 945 orderings add 0.0002741.
Z = 3.264, so F = −kT ln Z = -0.0306 eV for the cell, or -0.66 meV/atom. The mean ΔE is 0.0180 eV, so S = ln Z + ⟨ΔE⟩/kT = 1.183 + 0.696 = 1.879 k for the cell, against ln 135751 = 11.819 k for a random arrangement.

At 900 K, kT = 0.07756 eV. For F3, the 10 largest terms g exp(−ΔE/kT), with ΔE in eV for the cell of 46 atoms above its lowest ordering, and g the number of arrangements that an ordering stands for:
4.625 × exp(−0.0610/0.07756) = 2.106
2 × exp(−0.0070/0.07756) = 1.826
1 × exp(−0.0000/0.07756) = 1
2 × exp(−0.0673/0.07756) = 0.8393
1.736 × exp(−0.0651/0.07756) = 0.75
1 × exp(−0.1167/0.07756) = 0.2222
2 × exp(−0.1790/0.07756) = 0.199
2 × exp(−0.1796/0.07756) = 0.1974
2 × exp(−0.1946/0.07756) = 0.1627
4.755 × exp(−0.2745/0.07756) = 0.1381
The other 945 orderings add 1.101.
Z = 8.542, so F = −kT ln Z = -0.1664 eV for the cell, or -3.62 meV/atom. The mean ΔE is 0.1074 eV, so S = ln Z + ⟨ΔE⟩/kT = 2.145 + 1.384 = 3.529 k for the cell, against ln 135751 = 11.819 k for a random arrangement.

For F3 against temperature: the mean energy and the free energy of the arrangements (meV/atom above the lowest state, without vibrations), their entropy and heat capacity (k per atom), the lowest ordering's share, and the Warren–Cowley parameters of nearest shared sites (Ga-Ge), which are negative where unlike neighbours are commoner than by chance. Where the atoms' sizes differ much, that shell can miss the longer bonds, and since the parameters are normalised by the overall composition they can then pass their usual bounds. An ordering's symmetry copies count as arrangements here. A random arrangement's entropy is 0.257 k per atom.
100 K: E +10.6, F +10.4, S 0.023, C 0.007, lowest 53%, α -0.09
200 K: E +10.7, F +10.1, S 0.032, C 0.021, lowest 39%, α -0.08; 6.8% rests on samples worth 2 independent ones
300 K: E +10.9, F +9.8, S 0.041, C 0.022, lowest 31%, α -0.07; 18% rests on samples worth 2 independent ones
450 K: E +11.1, F +9.2, S 0.049, C 0.020, lowest 23%, α -0.06; 29% rests on samples worth 2 independent ones
600 K: E +11.4, F +8.5, S 0.056, C 0.028, lowest 18%, α -0.04; 1.4% has left the framework; 35% rests on samples worth 2 independent ones
750 K: E +11.9, F +7.8, S 0.064, C 0.051, lowest 15%, α -0.02; 2.6% has left the framework; 39% rests on samples worth 2 independent ones
900 K: E +12.8, F +6.9, S 0.077, C 0.086, lowest 12%, α 0.00; 3.8% has left the framework; 42% rests on samples worth 2 independent ones
1050 K: E +14.2, F +5.8, S 0.093, C 0.120, lowest 9.1%, α 0.01; 4.6% has left the framework; 45% rests on samples worth 4 independent ones
1200 K: E +15.9, F +4.5, S 0.110, C 0.141, lowest 6.9%, α 0.03; 4.8% has left the framework; 50% rests on samples worth 7 independent ones
1500 K: E +19.6, F +1.2, S 0.142, C 0.138, lowest 3.7%, α 0.04; 4.2% has left the framework; 61% rests on samples worth 22 independent ones
1800 K: E +22.9, F -2.8, S 0.166, C 0.118, lowest 1.9%, α 0.04; 3.2% has left the framework; 71% rests on samples worth 52 independent ones

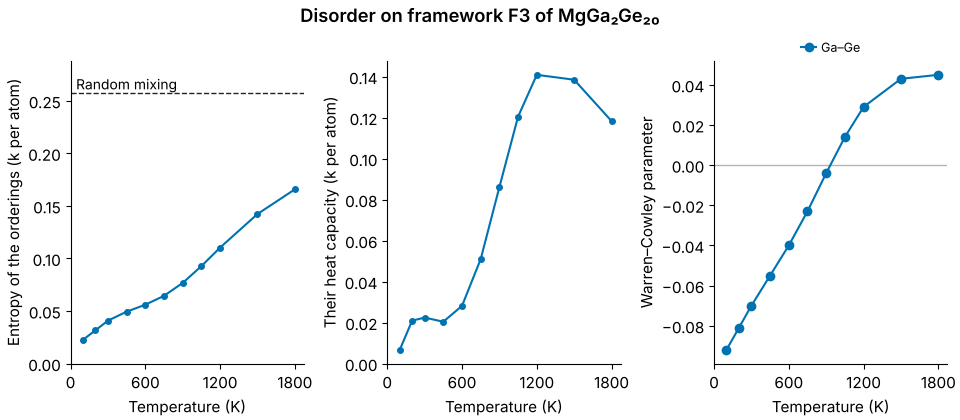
The orderings of framework F3 in equilibrium, without vibrations. Their entropy is 0.041 k per atom at 300 K and 0.077 at 900 K, against 0.257 for random mixing. A negative Warren–Cowley parameter means that unlike neighbours are commoner than by chance.

The lowest ordering of F3:
P-6m2; a 4.027, b 4.027, c 73.211, α 90.0, β 90.0, γ 120.0
Mg 1f 0.667 0.333 0.500
Mg 1c 0.333 0.667 0.000
Ga 2i 0.667 0.333 0.465
Ga 2g 0.000 0.000 0.969
Ge 2g 0.000 0.000 0.165
Ge 2g 0.000 0.000 0.254
Ge 2i 0.667 0.333 0.332
Ge 2g 0.000 0.000 0.387
Ge 2h 0.333 0.667 0.479
Ge 2i 0.667 0.333 0.568
Ge 2h 0.333 0.667 0.376
Ge 2g 0.000 0.000 0.421
Ge 2i 0.667 0.333 0.154
Ge 2g 0.000 0.000 0.287
Ge 2h 0.333 0.667 0.243
Ge 2h 0.333 0.667 0.209
Ge 2g 0.000 0.000 0.198
Ge 2h 0.333 0.667 0.343
Ge 2i 0.667 0.333 0.298
Ge 2h 0.333 0.667 0.891
Ge 2i 0.667 0.333 0.981
Ge 2g 0.000 0.000 0.064
Ge 2i 0.667 0.333 0.880
Ge 2h 0.333 0.667 0.924
Mg has 8 or 12 neighbours at 2.55–3.25 Å; Ga has 4 or 5 neighbours at 2.44–2.55 Å; Ge has 4 to 7 neighbours at 2.44–2.80 Å.
Volume 22.35 Å³/atom. Energy +10.5 meV/atom.

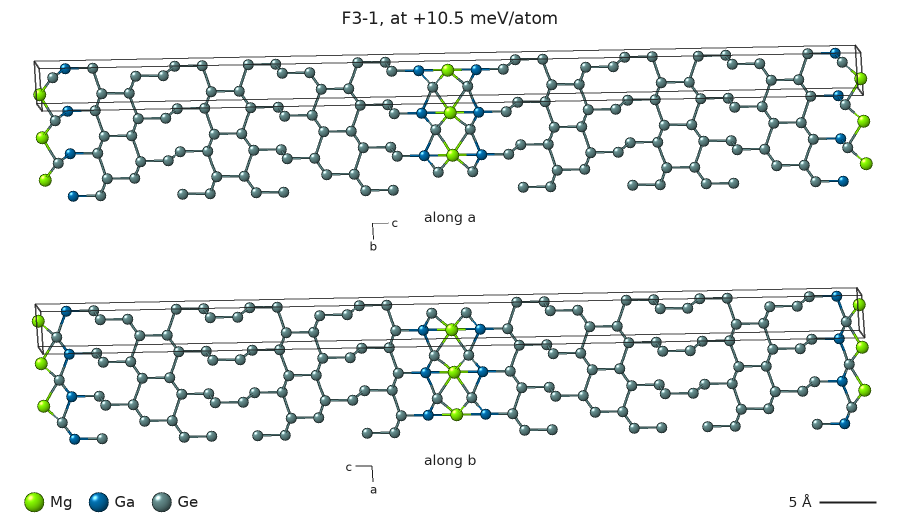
F3-1, at +10.5 meV/atom, seen along a (above) and along b (below), with its conventional cell outlined.

The special quasirandom structure of F3, relaxed:
P1; a 3.969, b 3.970, c 76.088, α 89.3, β 89.2, γ 60.2
Mg 0.110 0.081 0.501
Mg 0.172 0.656 0.000
Ga 0.097 0.606 0.374
Ga 0.548 0.028 0.788
Ga 0.184 0.669 0.930
Ga 0.104 0.609 0.342
Ge 0.204 0.687 0.833
Ge 0.224 0.700 0.745
Ge 0.906 0.377 0.669
Ge 0.249 0.717 0.615
Ge 0.597 0.075 0.528
Ge 0.414 0.933 0.431
Ge 0.087 0.590 0.476
Ge 0.925 0.387 0.572
Ge 0.581 0.050 0.626
Ge 0.925 0.415 0.540
Ge 0.257 0.720 0.583
Ge 0.432 0.922 0.463
Ge 0.760 0.270 0.388
Ge 0.750 0.269 0.420
Ge 0.868 0.351 0.844
Ge 0.230 0.705 0.712
Ge 0.555 0.033 0.756
Ge 0.211 0.692 0.801
Ge 0.574 0.045 0.658
Ge 0.898 0.373 0.702
Ge 0.441 0.946 0.328
Ge 0.794 0.288 0.253
Ge 0.812 0.299 0.166
Ge 0.155 0.638 0.112
Ge 0.503 0.984 0.024
Ge 0.843 0.326 0.977
Ge 0.829 0.310 0.069
Ge 0.487 0.971 0.123
Ge 0.834 0.316 0.037
Ge 0.161 0.643 0.080
Ge 0.179 0.661 0.963
Ge 0.526 0.010 0.888
Ge 0.520 0.005 0.920
Ge 0.137 0.627 0.209
Ge 0.862 0.346 0.876
Ge 0.130 0.623 0.242
Ge 0.785 0.284 0.285
Ge 0.449 0.949 0.296
Ge 0.481 0.967 0.155
Ge 0.806 0.295 0.198
Mg has 6 or 7 neighbours at 2.77–3.17 Å; Ga has 4 neighbours at 2.43–2.52 Å; Ge has 4 to 6 neighbours at 2.43–3.17 Å.
Volume 22.62 Å³/atom. Energy +53.3 meV/atom.

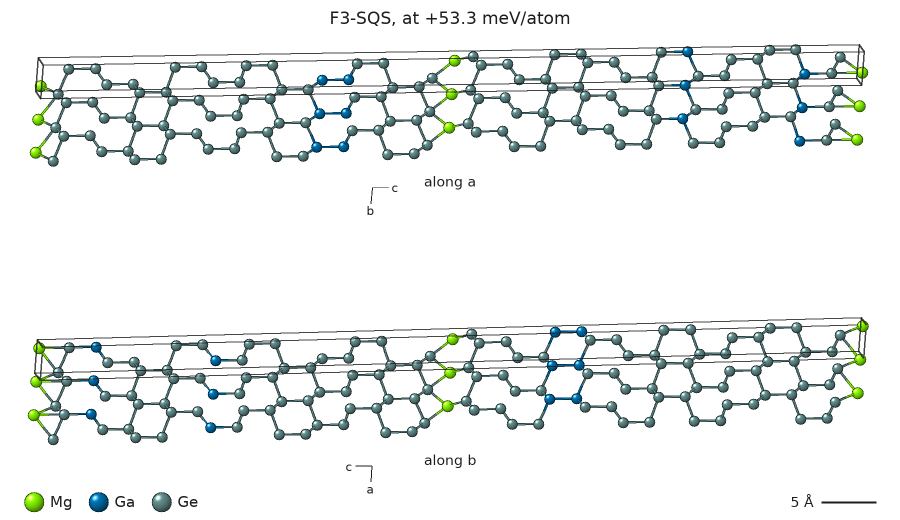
F3-SQS, at +53.3 meV/atom, seen along a (above) and along b (below), with its conventional cell outlined.

## Competing phases

60 phases of these elements were relaxed in the same potential. They are known or predicted structures, some with an element swapped. The lowest mixture of them with the composition MgGa2Ge20, by shares of the atoms, with formation energies in eV per atom:
0.0652 of Mg2Ge (Fm-3m), -0.3120
0.0870 of Ga (Cmce), 0.0000
0.8478 of Ge (Fd-3m), 0.0000
The mixture's formation energy is -0.0203 and that of the lowest state of MgGa2Ge20 is -0.0029 eV per atom, so the crystal lies 17.5 meV/atom above the mixture at 0 K, without zero-point energy. At 0 K in this potential, MgGa2Ge20 is unstable against decomposition into Mg2Ge, Ga and Ge. A competing phase that the list lacks would raise that height.

Other phases, with the space group that each started in, its formation energy in eV per atom and its height in meV per atom above that mixture's plane:
Ge (P63/mmc) 0.008, +8
Mg2Ga5 (I4/mmm) -0.121, +13
Ge (P63/mmc) 0.017, +17
Ga (Cmcm) 0.018, +18
Ga (I4/mmm) 0.018, +18
Ga (Cmcm) 0.021, +21
GaGe15 (Pm) 0.023, +23
MgGa2 (Pbam) -0.125, +31
MgGa2 (P63/mmc) -0.120, +36
MgGa6 (P4/nbm) -0.026, +41
MgGa2 (P6/mmm) -0.100, +56
Mg3Ga5 (Cmcm) -0.114, +62
MgGa (I41/a) -0.146, +88
MgGa (Cmcm) -0.139, +95
Mg3Ga4 (Immm) -0.104, +96
Mg2Ga3 (P4/mbm) -0.090, +97
Mg5Ga6 (Cmmm) -0.113, +99
MgGa2 (P63/mmc) -0.056, +100
MgGa (P4/mmm) -0.128, +106
Mg4Ga5 (C2/m) -0.098, +110
Mg13Ga16 (I-43m) -0.093, +117
Mg5Ga6 (P63/mcm) -0.089, +124
Mg16Ga13 (Cm) -0.107, +151
Mg5Ga4 (C2/m) -0.108, +152
Mg4Ga3 (P-3) -0.115, +152
Mg16Ga13 (R3m) -0.104, +154
Mg16Ga13 (I-43m) -0.102, +157
Mg17Ga12 (I-43m) -0.107, +167
Mg7Ga4 (P-6m2) -0.126, +172
Mg2Ga (P-62c) -0.137, +174
Mg2Ga (P-62m) -0.137, +175
Mg3Ga2 (P4/mbm) -0.101, +180
Mg5Ga3 (I4/mcm) -0.105, +187
Mg18Ga11 (Cm) -0.098, +192
Mg5Ga2 (Ibam) -0.124, +210
Mg11Ga7 (Fm-3m) -0.068, +218
Mg2Ga (C2/m) -0.090, +222
Mg2Ga (Cmcm) -0.079, +233
Mg7Ga3 (C2/m) -0.092, +236
Mg28Ga11 (Imm2) -0.089, +247
Mg3Ga (P63/mmc) -0.081, +270
Mg3Ga (R-3m) -0.081, +270
Mg3Ga (Pm-3m) -0.076, +275
Mg13Ga3 (Amm2) -0.033, +347
Mg5Ga (R32) -0.034, +356
Mg5Ga (P-62m) -0.033, +357
Mg5Ga (Cm) -0.031, +359
Mg5Ga (Amm2) -0.031, +359
Mg7Ga (P-6m2) -0.027, +382
Mg8Ga (I4/mmm) -0.019, +396
Mg13Ga2 (P-1) -0.001, +404
Mg15Ga (P-6m2) -0.013, +426
Mg15Ge (P-6m2) -0.006, +433
Mg (P63/mmc) 0.000, +468
Mg (P63/mmc) 0.006, +474
Mg (Im-3m) 0.029, +497
Mg (I4/mmm) 0.029, +497

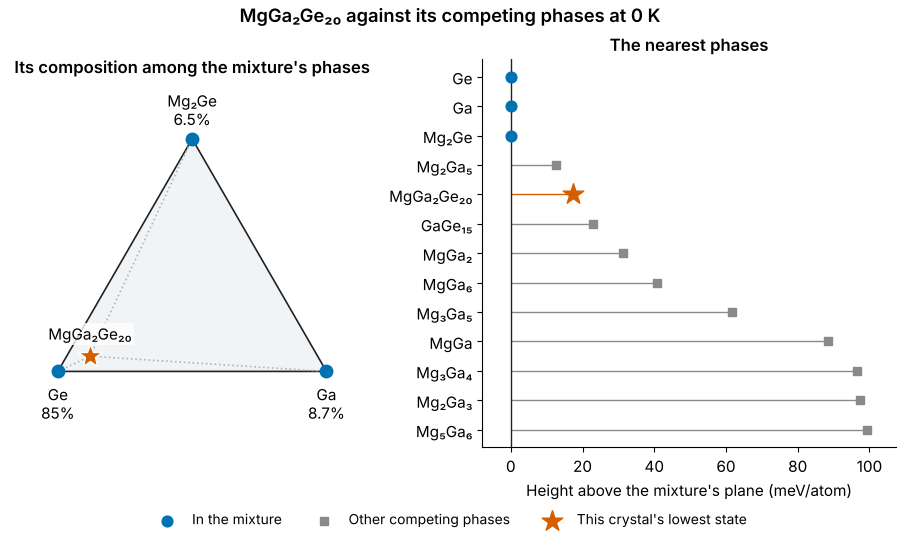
At 0 K the lowest state of MgGa2Ge20 lies 17.5 meV/atom above the lowest mixture of the competing phases that were tried, which by shares of the atoms is 85% Ge, 8.7% Ga and 6.5% Mg2Ge. On the right, the lowest form of each nearby phase is set against a plane through the mixture's energies.

## The polymorphs against temperature

A polymorph is one ordered structure, or one framework with all its orderings, and states of nearly the same structure count as one. Its free energy is its static energy, with the free energy of its own orderings if it has any, plus harmonic vibrations, which for a framework are interpolated between those of up to three orderings. The symmetry copies of a framework's lowest ordering don't count as entropy in it. Polymorphs don't mix: at each temperature the crystal takes the one of lowest free energy. The harmonic estimate flatters floppy frameworks, above all when hot, and knows nothing of melting. Orderings are worked out for only a few frameworks at most, so any other polymorph has no entropy of mixing, and its free energy is an upper bound.

In this potential, at 100, 200, 300, 450, 600, 750 and 900 K MgGa2Ge20 is unstable, and would split into Ga, Ge and Mg2Ge. The products are the lowest mixture of the competing phases at each temperature, as ordered harmonic solids or ideal gases at 1 bar. There are no liquids, so a temperature at which a gas appears is rough. They form no solid solutions, which flatters a hot crystal. Nothing here says how fast it would split.

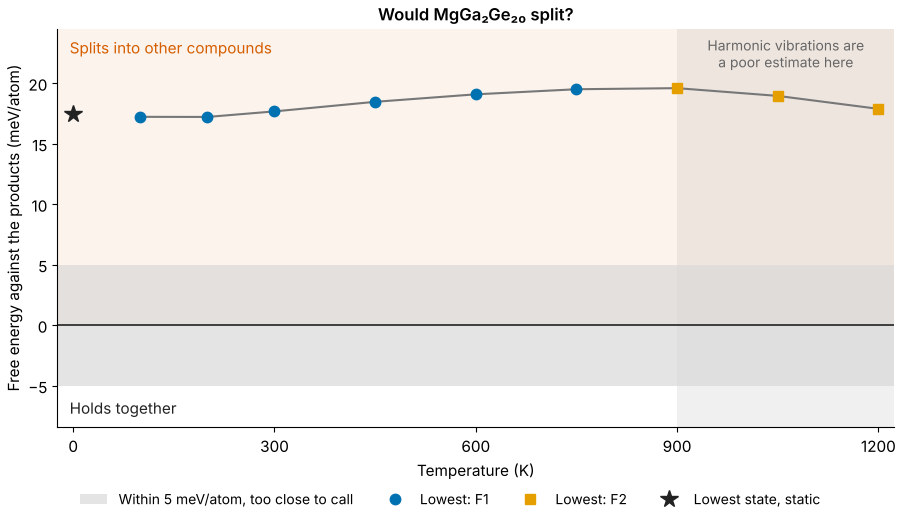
The free energy of the lowest polymorph against the lowest products at each temperature, in the learned potential with harmonic vibrations on both sides. It lies at +17.7 meV/atom at 300 K and +19.6 at 900 K. The products are Ga, Ge and Mg2Ge at 300 K, and the same at 900 K. They form no solid solutions, and nothing is allowed to melt.
